# Local structure and the atoms' vibrations: CrGaS3O12, polymorph F1

The nominal charges in CrGaS3O12 are Cr +3, Ga +3, S +6 and O -2.

The phonons here are calculated in the learned interatomic potential that was used for the structure search.

Total scattering and X-ray absorption fine structure see distances between atoms, blurred by vibration. Neighbours tend to move together, so the blur is less than their separate motions would give. For two atoms joined by the unit vector d, the mean square relative displacement is σ² = d·U₁·d + d·U₂·d − 2⟨(d·u₁)(d·u₂)⟩, where U is an atom's own mean square displacement and the last term is summed over all the phonons with their phases.

Polymorph F1 is an ensemble of orderings. This covers ordering F1-1 (R-3, 34 atoms) and ordering F1-3 (P1, 34 atoms), which stand for 51% and 45% of its weight at 300 K, each for itself and for any uncalculated orderings that are assigned to it.

## Ordering F1-1

The phonons are the learned potential's, from a supercell of 3162 atoms and a mesh of 8×8×8 wave vectors. Distances are those of its static structure, with no thermal expansion.

### Near contacts

Each row is a set of contacts that symmetry makes equal, in the first shell of its two elements. Two elements are listed if their shortest distance is within 1.25 times the larger of their nearest-neighbour distances. A shell ends at the widest gap in their distances that begins within 1.35 times the shortest. σ² is in Å². The last column is the share of the two atoms' separate motion at 300 K that their moving together removes.

| Pair | Length (Å) | In the primitive cell | σ² at 20 K | σ² at 100 K | σ² at 200 K | σ² at 300 K | σ² at 450 K | σ² at 600 K | Correlation |
| --- | --- | --- | --- | --- | --- | --- | --- | --- | --- |
| S–O | 1.461 | 6 | 0.0014 | 0.0014 | 0.0014 | 0.0014 | 0.0015 | 0.0016 | 87% |
| S–O | 1.461 | 6 | 0.0014 | 0.0014 | 0.0014 | 0.0014 | 0.0015 | 0.0016 | 85% |
| S–O | 1.462 | 6 | 0.0014 | 0.0014 | 0.0014 | 0.0014 | 0.0015 | 0.0016 | 85% |
| S–O | 1.473 | 6 | 0.0014 | 0.0014 | 0.0014 | 0.0015 | 0.0016 | 0.0017 | 88% |
| Cr–O | 1.949 | 6 | 0.0024 | 0.0024 | 0.0027 | 0.0031 | 0.0040 | 0.0049 | 69% |
| Cr–O | 1.973 | 6 | 0.0024 | 0.0025 | 0.0028 | 0.0034 | 0.0044 | 0.0054 | 66% |
| Ga–O | 1.939 | 6 | 0.0025 | 0.0026 | 0.0031 | 0.0037 | 0.0049 | 0.0062 | 65% |
| Ga–O | 1.941 | 6 | 0.0024 | 0.0025 | 0.0030 | 0.0037 | 0.0050 | 0.0063 | 64% |

Where a shell is narrow, a measurement sees its thermal σ² and the static variance of its lengths added together. By kind, and split at any gap of over 0.2 Å, these are:

| Pair | Contacts in the primitive cell | Mean length (Å) | Static variance (Å²) | Thermal σ² at 20 K (Å²) | At 300 K | Range of lengths (Å) | Range of σ² at 300 K |
| --- | --- | --- | --- | --- | --- | --- | --- |
| S–O | 24 | 1.464 | 0.0000 | 0.0014 | 0.0014 | 1.461 to 1.473 | 0.0014 to 0.0015 |
| Cr–O | 12 | 1.961 | 0.0001 | 0.0024 | 0.0032 | 1.949 to 1.973 | 0.0031 to 0.0034 |
| Ga–O | 12 | 1.940 | 0.0000 | 0.0025 | 0.0037 | 1.939 to 1.941 | 0.0037 to 0.0037 |

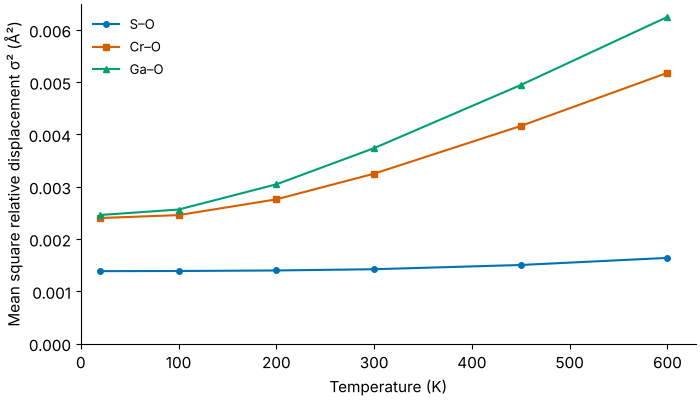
The mean σ² of each kind of near contact in ordering F1-1. A stiff bond has a small value that rises slowly.

### Pair distribution

Every pair within 13.5 Å adds a Gaussian of variance σ² at its distance. With ρᵢⱼ(r) the pairs of two elements per Å and per atom, each counted from both of its atoms, ρ the atoms per Å³ and w an element's weight, G(r) = Σ wᵢ·wⱼ·ρᵢⱼ(r)/(⟨w⟩²·r) − 4πr·ρ. Here ρ = 1/12.089. For X-rays w is taken as the atomic number, and for neutrons it is the natural element's scattering length in pymatgen's table. At 300 K, in 1/Å²:

| r (Å) | X-rays | neutrons |
| --- | --- | --- |
| 1.20 | −1.25 | −1.25 |
| 1.30 | −1.35 | −1.35 |
| 1.40 | 0.89 | 0.05 |
| 1.50 | 4.39 | 2.27 |
| 1.60 | −1.65 | −1.65 |
| 1.70 | −1.76 | −1.77 |
| 1.80 | −1.46 | −1.54 |
| 1.90 | 3.65 | 2.18 |
| 2.00 | 3.18 | 1.58 |
| 2.10 | −1.86 | −1.97 |
| 2.20 | −2.26 | −2.22 |
| 2.30 | −1.42 | 0.15 |
| 2.40 | 0.12 | 4.37 |
| 2.50 | −1.73 | −0.33 |
| 2.60 | −1.89 | −0.58 |
| 2.70 | −1.47 | 0.71 |
| 2.80 | −1.47 | 0.86 |
| 2.90 | −2.02 | −0.48 |
| 3.00 | −2.27 | −1.60 |
| 3.10 | 0.43 | −1.34 |
| 3.20 | 3.86 | −0.38 |
| 3.30 | 2.94 | 0.10 |
| 3.40 | 0.11 | −0.14 |
| 3.50 | −0.35 | −0.32 |
| 3.60 | 0.06 | −0.46 |
| 3.70 | −0.38 | −0.84 |
| 3.80 | −0.37 | −0.21 |
| 3.90 | 0.19 | 0.82 |
| 4.00 | 0.06 | 0.03 |
| 4.10 | −0.20 | −0.48 |
| 4.20 | 0.40 | 0.06 |
| 4.30 | 0.72 | −0.08 |
| 4.40 | −0.62 | −1.02 |
| 4.50 | −0.87 | −0.48 |
| 4.60 | 0.29 | 1.11 |
| 4.70 | 1.65 | 2.60 |
| 4.80 | 0.77 | 2.66 |
| 4.90 | −0.40 | 1.33 |
| 5.00 | −0.47 | 0.04 |
| 5.10 | −0.51 | −0.16 |
| 5.20 | −0.67 | −0.15 |
| 5.30 | −0.15 | −0.47 |
| 5.40 | 0.94 | −0.90 |
| 5.50 | −0.33 | −1.40 |
| 5.60 | −1.78 | −1.54 |
| 5.70 | −0.41 | −0.68 |
| 5.80 | 1.26 | 0.10 |
| 5.90 | 0.72 | −0.17 |
| 6.00 | 0.99 | −0.17 |
| 6.10 | 1.30 | 0.31 |
| 6.20 | 0.43 | 0.42 |
| 6.30 | −0.25 | −0.19 |
| 6.40 | −0.55 | −0.69 |
| 6.50 | −0.48 | −0.23 |
| 6.60 | 0.12 | 0.47 |
| 6.70 | −0.28 | 0.49 |
| 6.80 | −1.16 | 0.09 |
| 6.90 | −0.81 | 0.07 |
| 7.00 | −1.11 | 0.03 |
| 7.10 | −1.41 | −0.17 |
| 7.20 | −0.46 | −0.19 |
| 7.30 | 0.13 | −0.20 |
| 7.40 | 0.64 | −0.03 |
| 7.50 | 2.30 | 0.47 |
| 7.60 | 1.41 | 0.37 |
| 7.70 | −0.29 | −0.03 |
| 7.80 | −0.78 | −0.37 |
| 7.90 | −0.38 | −0.04 |
| 8.00 | 1.28 | 0.90 |

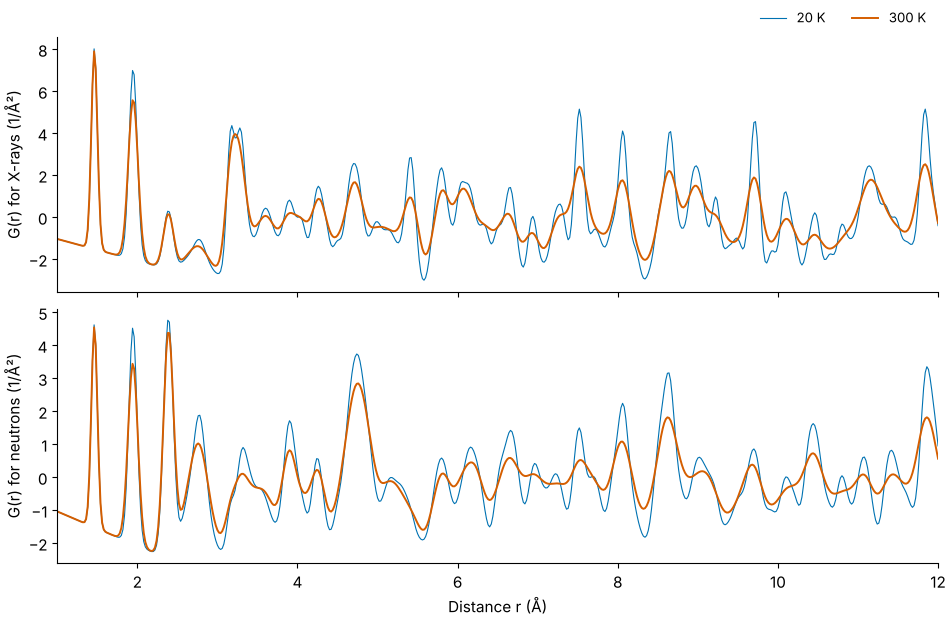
The reduced pair distribution function of ordering F1-1 at 20 and 300 K, weighted for X-rays and for neutrons. The peaks' widths come from harmonic vibration alone, with no instrument's blur.

### Kinetic energies and isotopes

An atom's kinetic energy K is half of its share of every mode's energy, and its mean force constant is its mass times its mean square angular frequency. K exceeds the classical 3kT/2 by an amount that, when hot, goes as the force constant over the mass, so among one element's sites the stiffest draws the heavy isotopes most. Modes too soft to count elsewhere are given their classical energy here. For a nominal isotope one unit heavier than the element's mean mass m, whether or not it has one, ln β = (K/kT − 3/2)/(m + 1), to first order in the mass. For the first site below at 300 K that is (63.458/25.852 − 1.5)/(16.00 + 1) = 56.16×10⁻³. Between two phases at equilibrium the difference of their 1000 ln β is the vibrational part of the fractionation, per thousand. In the heaviest elements the nucleus's size matters more.

| Element | Atoms | Nearest neighbour (Å) | K at 20 K (meV) | K at 300 K | K at 600 K | Force constant (N/m) | 1000 ln β at 300 K | At 600 K |
| --- | --- | --- | --- | --- | --- | --- | --- | --- |
| O | 6 | 1.461 | 49.879 | 63.458 | 92.565 | 419 | 56.16 | 17.08 |
| O | 6 | 1.462 | 50.722 | 63.489 | 92.430 | 412 | 56.23 | 16.92 |
| O | 6 | 1.461 | 52.358 | 64.380 | 92.988 | 428 | 58.26 | 17.56 |
| O | 6 | 1.473 | 50.922 | 63.491 | 92.289 | 406 | 56.24 | 16.76 |
| S | 6 | 1.461 | 67.004 | 76.402 | 100.880 | 1315 | 44.02 | 13.65 |
| Cr | 2 | 1.949 | 30.325 | 47.670 | 82.281 | 399 | 6.49 | 1.72 |
| Ga | 2 | 1.939 | 21.383 | 43.559 | 80.064 | 283 | 2.62 | 0.69 |

## Ordering F1-3

The phonons are the learned potential's, from a supercell of 3162 atoms and a mesh of 8×8×8 wave vectors. Distances are those of its static structure, with no thermal expansion.

### Near contacts

Each row is a set of contacts that symmetry makes equal, in the first shell of its two elements. Two elements are listed if their shortest distance is within 1.25 times the larger of their nearest-neighbour distances. A shell ends at the widest gap in their distances that begins within 1.35 times the shortest. σ² is in Å². The last column is the share of the two atoms' separate motion at 300 K that their moving together removes.

| Pair | Length (Å) | In the primitive cell | σ² at 20 K | σ² at 100 K | σ² at 200 K | σ² at 300 K | σ² at 450 K | σ² at 600 K | Correlation |
| --- | --- | --- | --- | --- | --- | --- | --- | --- | --- |
| S–O | 1.460 | 3 | 0.0014 | 0.0014 | 0.0014 | 0.0014 | 0.0015 | 0.0016 | 86% |
| S–O | 1.461 | 3 | 0.0014 | 0.0014 | 0.0014 | 0.0014 | 0.0015 | 0.0016 | 85% |
| S–O | 1.461 | 3 | 0.0014 | 0.0014 | 0.0014 | 0.0014 | 0.0015 | 0.0016 | 85% |
| S–O | 1.462 | 3 | 0.0014 | 0.0014 | 0.0014 | 0.0014 | 0.0015 | 0.0016 | 87% |
| S–O | 1.463 | 3 | 0.0014 | 0.0014 | 0.0014 | 0.0014 | 0.0015 | 0.0016 | 85% |
| S–O | 1.465 | 3 | 0.0014 | 0.0014 | 0.0014 | 0.0014 | 0.0015 | 0.0016 | 85% |
| S–O | 1.471 | 3 | 0.0014 | 0.0014 | 0.0014 | 0.0014 | 0.0015 | 0.0017 | 88% |
| S–O | 1.472 | 3 | 0.0014 | 0.0014 | 0.0014 | 0.0015 | 0.0016 | 0.0017 | 88% |
| Cr–O | 1.952 | 3 | 0.0024 | 0.0024 | 0.0027 | 0.0032 | 0.0040 | 0.0050 | 68% |
| Cr–O | 1.957 | 3 | 0.0024 | 0.0025 | 0.0028 | 0.0033 | 0.0042 | 0.0052 | 67% |
| Cr–O | 1.957 | 3 | 0.0023 | 0.0023 | 0.0026 | 0.0031 | 0.0040 | 0.0050 | 67% |
| Cr–O | 1.970 | 3 | 0.0024 | 0.0025 | 0.0028 | 0.0034 | 0.0043 | 0.0054 | 66% |
| Ga–O | 1.940 | 3 | 0.0024 | 0.0025 | 0.0030 | 0.0037 | 0.0049 | 0.0062 | 64% |
| Ga–O | 1.943 | 3 | 0.0025 | 0.0026 | 0.0030 | 0.0037 | 0.0049 | 0.0062 | 66% |
| Ga–O | 1.944 | 3 | 0.0025 | 0.0027 | 0.0031 | 0.0038 | 0.0051 | 0.0064 | 64% |
| Ga–O | 1.945 | 3 | 0.0025 | 0.0026 | 0.0031 | 0.0038 | 0.0051 | 0.0064 | 64% |

Where a shell is narrow, a measurement sees its thermal σ² and the static variance of its lengths added together. By kind, and split at any gap of over 0.2 Å, these are:

| Pair | Contacts in the primitive cell | Mean length (Å) | Static variance (Å²) | Thermal σ² at 20 K (Å²) | At 300 K | Range of lengths (Å) | Range of σ² at 300 K |
| --- | --- | --- | --- | --- | --- | --- | --- |
| S–O | 24 | 1.464 | 0.0000 | 0.0014 | 0.0014 | 1.460 to 1.472 | 0.0014 to 0.0015 |
| Cr–O | 12 | 1.959 | 0.0000 | 0.0024 | 0.0032 | 1.952 to 1.970 | 0.0031 to 0.0034 |
| Ga–O | 12 | 1.943 | 0.0000 | 0.0025 | 0.0038 | 1.940 to 1.945 | 0.0037 to 0.0038 |

### Pair distribution

Every pair within 13.5 Å adds a Gaussian of variance σ² at its distance. With ρᵢⱼ(r) the pairs of two elements per Å and per atom, each counted from both of its atoms, ρ the atoms per Å³ and w an element's weight, G(r) = Σ wᵢ·wⱼ·ρᵢⱼ(r)/(⟨w⟩²·r) − 4πr·ρ. Here ρ = 1/12.080. For X-rays w is taken as the atomic number, and for neutrons it is the natural element's scattering length in pymatgen's table. At 300 K, in 1/Å²:

| r (Å) | X-rays | neutrons |
| --- | --- | --- |
| 1.20 | −1.25 | −1.25 |
| 1.30 | −1.35 | −1.35 |
| 1.40 | 0.87 | 0.04 |
| 1.50 | 4.40 | 2.28 |
| 1.60 | −1.65 | −1.65 |
| 1.70 | −1.77 | −1.77 |
| 1.80 | −1.48 | −1.57 |
| 1.90 | 3.59 | 2.11 |
| 2.00 | 3.27 | 1.66 |
| 2.10 | −1.88 | −1.97 |
| 2.20 | −2.26 | −2.22 |
| 2.30 | −1.43 | 0.13 |
| 2.40 | 0.12 | 4.37 |
| 2.50 | −1.75 | −0.38 |
| 2.60 | −1.86 | −0.49 |
| 2.70 | −1.42 | 0.85 |
| 2.80 | −1.53 | 0.71 |
| 2.90 | −2.08 | −0.63 |
| 3.00 | −2.26 | −1.56 |
| 3.10 | 0.43 | −1.24 |
| 3.20 | 4.23 | −0.22 |
| 3.30 | 2.65 | −0.02 |
| 3.40 | 0.02 | −0.27 |
| 3.50 | −0.25 | −0.24 |
| 3.60 | 0.18 | −0.27 |
| 3.70 | −0.38 | −0.76 |
| 3.80 | −0.41 | −0.24 |
| 3.90 | 0.16 | 0.80 |
| 4.00 | −0.06 | −0.08 |
| 4.10 | −0.27 | −0.64 |
| 4.20 | 0.47 | 0.03 |
| 4.30 | 0.85 | 0.16 |
| 4.40 | −0.59 | −0.88 |
| 4.50 | −0.81 | −0.47 |
| 4.60 | 0.32 | 1.04 |
| 4.70 | 1.58 | 2.49 |
| 4.80 | 0.59 | 2.43 |
| 4.90 | −0.50 | 1.15 |
| 5.00 | −0.47 | 0.00 |
| 5.10 | −0.55 | −0.18 |
| 5.20 | −0.71 | −0.21 |
| 5.30 | −0.06 | −0.42 |
| 5.40 | 0.97 | −0.79 |
| 5.50 | −0.33 | −1.24 |
| 5.60 | −1.65 | −1.32 |
| 5.70 | −0.35 | −0.51 |
| 5.80 | 1.29 | 0.22 |
| 5.90 | 0.94 | −0.07 |
| 6.00 | 1.20 | −0.13 |
| 6.10 | 1.21 | 0.27 |
| 6.20 | 0.21 | 0.32 |
| 6.30 | −0.47 | −0.39 |
| 6.40 | −0.69 | −0.90 |
| 6.50 | −0.38 | −0.39 |
| 6.60 | 0.25 | 0.42 |
| 6.70 | −0.40 | 0.50 |
| 6.80 | −1.24 | 0.15 |
| 6.90 | −0.81 | 0.13 |
| 7.00 | −1.16 | −0.02 |
| 7.10 | −1.46 | −0.24 |
| 7.20 | −0.46 | −0.13 |
| 7.30 | 0.23 | −0.05 |
| 7.40 | 0.86 | 0.04 |
| 7.50 | 2.30 | 0.45 |
| 7.60 | 1.30 | 0.38 |
| 7.70 | −0.27 | −0.01 |
| 7.80 | −0.71 | −0.43 |
| 7.90 | −0.31 | −0.17 |
| 8.00 | 1.23 | 0.79 |

### Kinetic energies and isotopes

An atom's kinetic energy K is half of its share of every mode's energy, and its mean force constant is its mass times its mean square angular frequency. K exceeds the classical 3kT/2 by an amount that, when hot, goes as the force constant over the mass, so among one element's sites the stiffest draws the heavy isotopes most. Modes too soft to count elsewhere are given their classical energy here. For a nominal isotope one unit heavier than the element's mean mass m, whether or not it has one, ln β = (K/kT − 3/2)/(m + 1), to first order in the mass. For the first site below at 300 K that is (63.393/25.852 − 1.5)/(16.00 + 1) = 56.01×10⁻³. Between two phases at equilibrium the difference of their 1000 ln β is the vibrational part of the fractionation, per thousand. In the heaviest elements the nucleus's size matters more.

| Element | Atoms | Nearest neighbour (Å) | K at 20 K (meV) | K at 300 K | K at 600 K | Force constant (N/m) | 1000 ln β at 300 K | At 600 K |
| --- | --- | --- | --- | --- | --- | --- | --- | --- |
| O | 3 | 1.462 | 49.800 | 63.393 | 92.514 | 417 | 56.01 | 17.02 |
| O | 3 | 1.463 | 50.741 | 63.479 | 92.414 | 411 | 56.21 | 16.90 |
| O | 3 | 1.461 | 52.375 | 64.356 | 92.968 | 428 | 58.20 | 17.54 |
| O | 3 | 1.472 | 50.889 | 63.477 | 92.290 | 406 | 56.20 | 16.76 |
| O | 3 | 1.461 | 52.111 | 64.202 | 92.842 | 423 | 57.85 | 17.39 |
| O | 3 | 1.471 | 50.921 | 63.563 | 92.383 | 409 | 56.40 | 16.87 |
| O | 3 | 1.460 | 49.927 | 63.500 | 92.578 | 419 | 56.26 | 17.09 |
| O | 3 | 1.465 | 50.760 | 63.493 | 92.442 | 413 | 56.24 | 16.94 |
| S | 3 | 1.460 | 66.994 | 76.380 | 100.862 | 1314 | 44.00 | 13.63 |
| S | 3 | 1.461 | 66.999 | 76.403 | 100.876 | 1314 | 44.02 | 13.64 |
| Cr | 1 | 1.957 | 30.103 | 47.535 | 82.206 | 393 | 6.39 | 1.70 |
| Cr | 1 | 1.952 | 30.292 | 47.648 | 82.269 | 398 | 6.47 | 1.72 |
| Ga | 1 | 1.943 | 21.486 | 43.616 | 80.095 | 286 | 2.65 | 0.69 |
| Ga | 1 | 1.940 | 21.308 | 43.522 | 80.044 | 280 | 2.59 | 0.68 |

## Limits

The motion is harmonic, so the peaks are symmetric. These values have no error bar of their own. The potential has no spins, so magnetic order, its heat capacity and its coupling to the lattice are left out. No separate long-range electric term is added to the phonons, so the splitting of longitudinal from transverse optical modes is missing at Γ and rough near it.
